# The vibrations of K2CrPdO5

The nominal charges in K2CrPdO5 are K +1, Cr +6, Pd +2 and O -2. These are the harmonic vibrations of its low states, in a learned interatomic potential.

## S1, at 0.0 meV/atom

Harmonic phonons, in a supercell of 72 atoms: the mean frequency is 9.99 THz and the highest 28.64 THz.
This small supercell only interpolates most wave vectors, so imaginary modes in it are weak evidence of instability. They came out at q = (0, 0.5, 0.5), 0.93i THz (its cell is too large to follow); q = (0, 0, 0.5), 0.58i THz (its cell is too large to follow).
On the mesh, 0.5% of the modes came out below 0.3i THz. Imaginary modes count as real in what follows.
The zero-point energy is 62.0 meV/atom. The vibrational free energy is 19.0 meV/atom at 300 K and -232.1 at 900 K, with entropies of 3.17 and 6.11 k per atom.

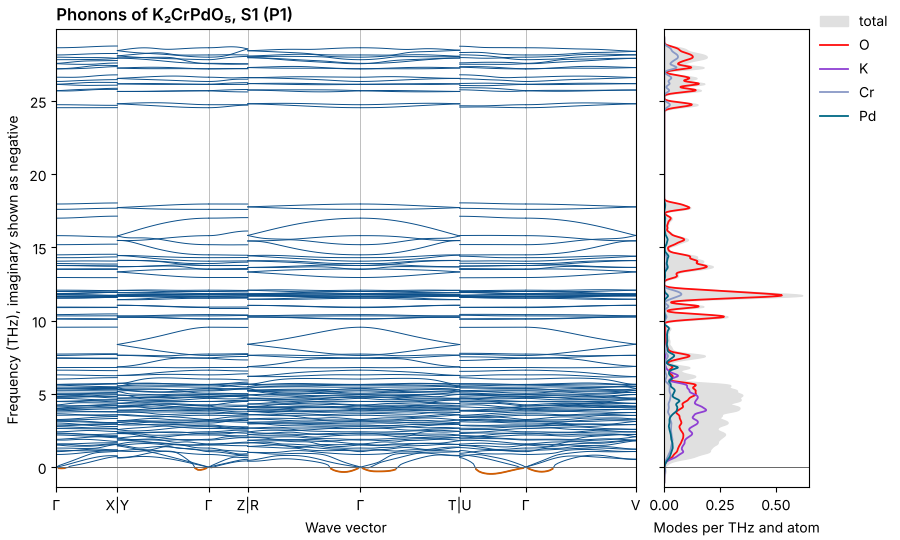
The phonon dispersion of S1, the lowest state, and its density of states by element, from finite displacements in a supercell of 576 atoms in the learned potential, with no splitting of longitudinal and transverse optical modes at Γ. A branch dips to 0.46i THz, but only where it is interpolated: at the wave vectors that the supercell holds, none is imaginary. The search's smaller supercell had given 0.93i THz at q = (0, 0.5, 0.5), which this one doesn't bear out. The top tenth of the frequency range, which ends near 28.8 THz, is 73% O and 27% Cr by kinetic energy, and the lowest 15% of the modes are 41% K and 31% O.

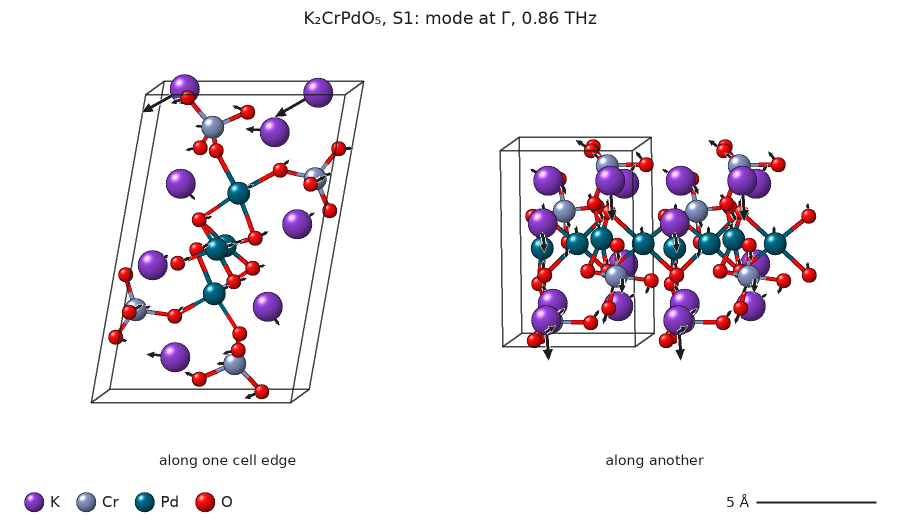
The lowest optical mode at Γ, in S1: 0.86 THz (29 cm⁻¹). By kinetic energy it is 68% K, 14% O and 11% Pd. The arrows give the atoms' displacements, much enlarged and seen along two edges of the cell. Those under 15% of the largest are left out.

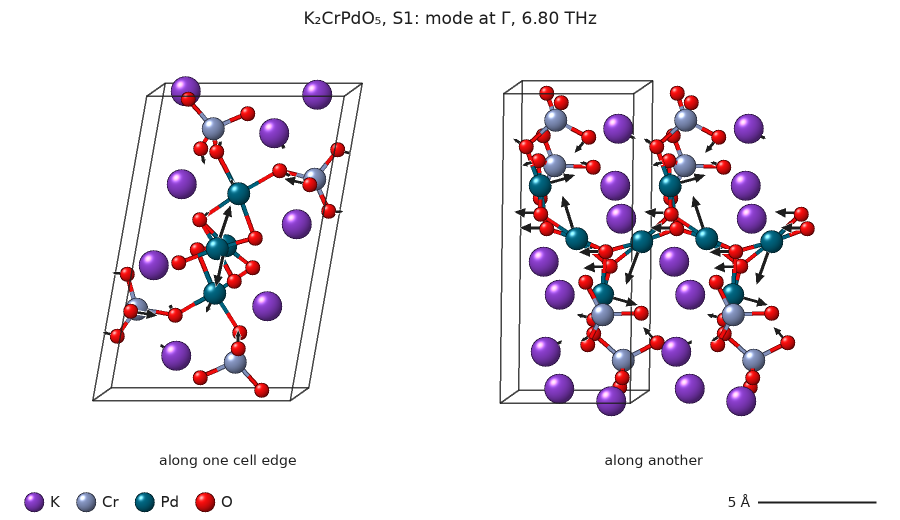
The mode at Γ in which Pd carries most of the motion, in S1: 6.80 THz (227 cm⁻¹). By kinetic energy it is 86% Pd and 12% O. The arrows give the atoms' displacements, much enlarged and seen along two edges of the cell. Those under 15% of the largest are left out.

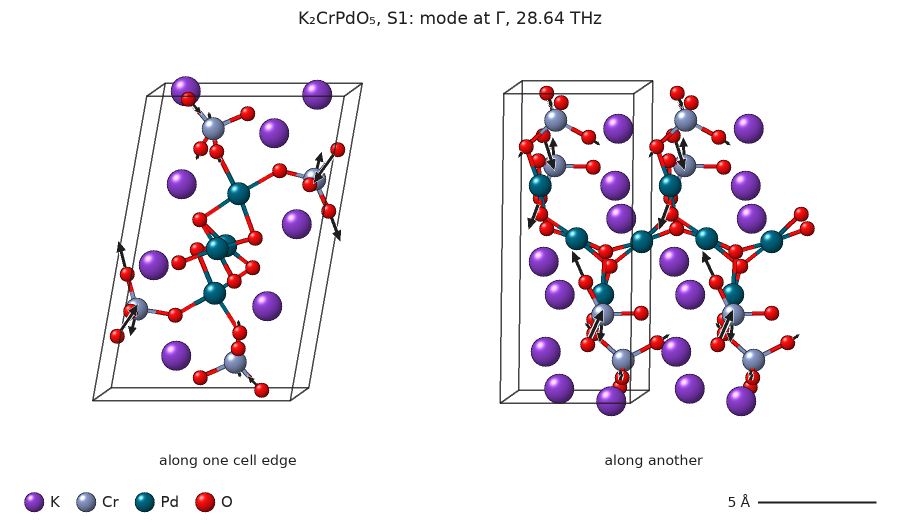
The highest mode at Γ, in S1: 28.64 THz (955 cm⁻¹). By kinetic energy it is 67% O and 33% Cr. The arrows give the atoms' displacements, much enlarged and seen along two edges of the cell. Those under 15% of the largest are left out.

## S2, at +2.2 meV/atom

Harmonic phonons, in a supercell of 72 atoms: the mean frequency is 9.96 THz and the highest 28.57 THz.
This small supercell only interpolates most wave vectors, so imaginary modes in it are weak evidence of instability. They came out at q = (0, 0.5, 0.5), 0.61i THz (its cell is too large to follow); q = (0, 0.5, 0), 0.52i THz (its cell is too large to follow).
The zero-point energy is 61.8 meV/atom. The vibrational free energy is 18.5 meV/atom at 300 K and -233.5 at 900 K, with entropies of 3.19 and 6.13 k per atom.

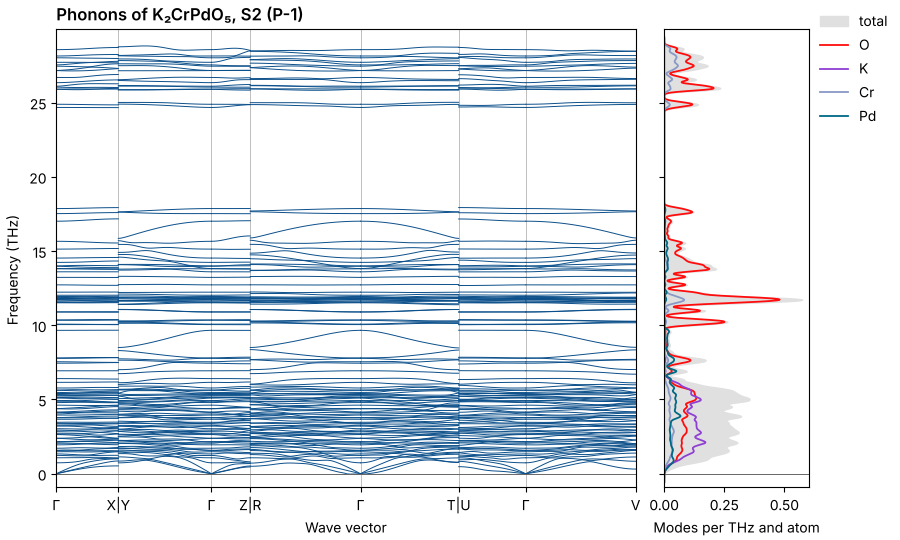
The phonon dispersion of S2, at +2.2 meV/atom, and its density of states by element, from finite displacements in a supercell of 576 atoms in the learned potential, with no splitting of longitudinal and transverse optical modes at Γ. No branch is imaginary by more than 0.1i THz. The search's smaller supercell had given 0.61i THz at q = (0, 0.5, 0.5), which this one doesn't bear out. The top tenth of the frequency range, which ends near 28.8 THz, is 73% O and 27% Cr by kinetic energy, and the lowest 15% of the modes are 46% K and 27% O.

## S3, at +3.0 meV/atom

Harmonic phonons, in a supercell of 72 atoms: the mean frequency is 9.98 THz and the highest 28.76 THz.
This small supercell only interpolates most wave vectors, so imaginary modes in it are weak evidence of instability. They came out at q = (0, 0.5, 0.5), 1.21i THz (its cell is too large to follow); q = (0, 0.5, 0), 1.04i THz (its cell is too large to follow); q = (0.5, 0, 0), 0.77i THz (its cell is too large to follow); q = (0.5, 0, 0.5), 0.76i THz (its cell is too large to follow).
On the mesh, 0.7% of the modes came out below 0.3i THz. Imaginary modes count as real in what follows.
The zero-point energy is 62.0 meV/atom. The vibrational free energy is 19.3 meV/atom at 300 K and -231.2 at 900 K, with entropies of 3.16 and 6.10 k per atom.

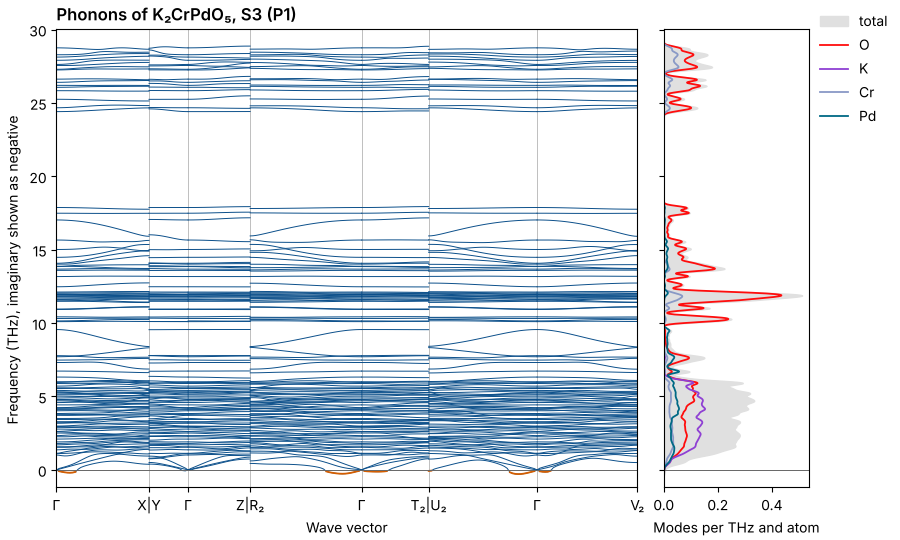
The phonon dispersion of S3, at +3.0 meV/atom, and its density of states by element, from finite displacements in a supercell of 576 atoms in the learned potential, with no splitting of longitudinal and transverse optical modes at Γ. A branch dips to 0.29i THz, but only where it is interpolated: at the wave vectors that the supercell holds, none is imaginary. The search's smaller supercell had given 1.21i THz at q = (0, 0.5, 0.5), which this one doesn't bear out. The top tenth of the frequency range, which ends near 28.9 THz, is 73% O and 27% Cr by kinetic energy, and the lowest 15% of the modes are 43% K and 29% O.
